# Growing a film: the amorphous limit and substrates: Na3LiGa2Cu3Ag3I12, polymorph S123

The nominal charges in Na3LiGa2Cu3Ag3I12 are Na +1, Li +1, Ga +1, Cu +1, Ag +1 and I -1.

Five copies of S1, of 96 atoms each, were melted in the learned potential at 1200 K, which is superheated and no melting point, and held there for 8 ps. Each liquid was relaxed as it stood, and also cooled from 900 to 240 K at 20.6 K/ps and then relaxed.

To melt it, the crystal was expanded and heated in steps. The slowest element's mean square displacement in each step, as the median of the five, and then in each held liquid over its second half:
```
1200 K  4.37 Å²
in the liquids: 8.1 5.9 7.1 7.3 8.0 Å²
```

Energies in meV/atom at 0 K. Strongest Bragg peak (S1 has 0.99; above 0.5 not counted as a glass). Share of the nominal anions bonded to another one.
```
melt  quench   E - E(S1)  V/V(S1)  Bragg peak  paired anions
   1  at once      +69.5     1.08        0.29           0.00
   2  at once      +68.2     1.07        0.23           0.00
   3  at once      +64.9     1.07        0.21           0.00
   4  at once      +67.4     1.06        0.25           0.00
   5  at once      +64.2     1.08        0.29           0.00
   1  cooled       +46.7     1.04        0.32           0.00
   2  cooled       +52.1     1.07        0.28           0.00
   3  cooled       +53.1     1.06        0.22           0.00
   4  cooled       +51.9     1.07        0.35           0.00
   5  cooled       +52.5     1.05        0.29           0.00
at once: 5 glasses, lowest +64.2, mean +66.8, standard deviation 2.2
cooled: 5 glasses, lowest +46.7, mean +51.3, standard deviation 2.6
```

The samples are small and were cooled in picoseconds, so a real amorphous film would lie lower, and the limit is an upper bound. The standard deviation is between melts, and leaves out the error of the potential. Only lattices were compared, with nothing calculated of the interface or of reactions at it. Matches in large cells often arise by chance.

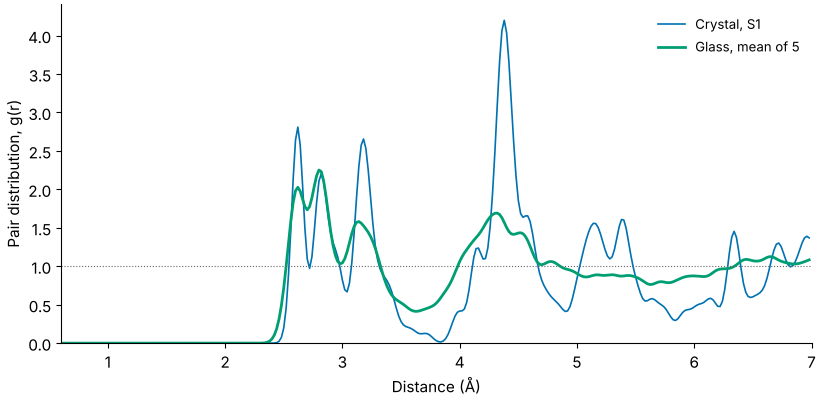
The pair distribution of all atoms in S1 and in the cooled glasses, broadened by 0.05 Å.

Each close polymorph's matches follow. Planes are indexed in the conventional cell on the first line, and a positive strain stretches the film.

```
S123: P1, a b c 6.273 8.703 26.272, angles 90.0 93.3 90.0, from DFT
substrate  face        film plane  cells, film:substrate  area (Å²)  film's strains (%)
BaF2       (1 1 0)     (0 0 1)                       1:2       53.8  +0.19 -1.71
Cu         (1 1 1)     (0 0 1)                      2:20      109.8  +0.35 +0.21
MgO        (1 1 0)     (0 0 1)                       2:9      111.5  +2.04 +0.11
substrates that match: 3 of 29
```

```
F1: Cm, a b c 12.645 8.780 26.780, angles 90.0 92.2 90.0, from DFT, at this ordering's positions with shared sites taken as one
substrate  face        film plane  cells, film:substrate  area (Å²)  film's strains (%)
BaF2       (1 1 0)     (0 0 1)                       1:2       53.8  -0.68 -2.48
Cu         (1 1 1)     (0 0 1)                      2:20      109.8  -0.44 -0.66
Au         (1 1 1)     (0 0 1)                      2:15      109.3  +0.82 -2.31
MgO        (1 1 0)     (0 0 1)                       2:9      111.5  +1.15 -0.67
TiO2       (1 1 0)     (0 0 1)                       2:6      114.8  +2.51 +0.84
substrates that match: 5 of 29
```

```
S130: Pm, a b c 6.281 4.383 26.334, angles 90.0 93.7 90.0, from DFT
substrate  face        film plane  cells, film:substrate  area (Å²)  film's strains (%)
BaF2       (1 1 0)     (0 0 1)                       1:1       26.9  -0.53 -1.84
Cu         (1 1 1)     (0 0 1)                      2:10       54.9  +0.21 -0.51
KCl        (0 0 1)     (1 0 0)                       1:6      116.5  +0.51 +0.38
substrates that match: 3 of 29
```

```
S110: P1, a b c 4.437 7.658 22.940, angles 90.6 90.2 106.7, from DFT
substrate  face        film plane  cells, film:substrate  area (Å²)  film's strains (%)
Cu         (1 1 1)     (0 0 1)                      2:12       65.9  +2.62 -1.36
BaF2       (1 1 1)     (0 0 1)                       2:4       65.8  +2.96 -1.74
KCl        (0 0 1)     (0 1 -2)                      1:6      116.5  -0.70 -2.35
substrates that match: 3 of 29
```

```
S115: P1, a b c 4.366 6.292 26.234, angles 93.7 90.1 90.0, from DFT
substrate  face        film plane  cells, film:substrate  area (Å²)  film's strains (%)
BaF2       (1 1 0)     (0 0 1)                       1:1       26.9  -0.15 -2.00
Cu         (1 1 1)     (0 0 1)                      2:10       54.9  +0.05 -0.13
KCl        (0 0 1)     (0 1 -1)                      1:6      116.5  +0.90 -0.57
substrates that match: 3 of 29
```

```
S42: P1, a b c 6.530 8.685 26.143, angles 94.8 93.0 90.0, from DFT
substrate  face        film plane  cells, film:substrate  area (Å²)  film's strains (%)
TiO2       (1 1 0)     (0 0 1)                       1:3       57.4  +1.94 -0.75
BaF2       (0 0 1)     (0 0 1)                       2:6      114.1  +0.40 +0.15
KCl        (0 0 1)     (0 0 1)                       2:6      116.5  +1.45 +1.20
Cu         (1 1 1)     (0 0 1)                      2:21      115.3  +1.47 +0.17
substrates that match: 4 of 29
```

```
S107: Pm, a b c 6.264 4.365 26.298, angles 90.0 92.3 90.0, from DFT
substrate  face        film plane  cells, film:substrate  area (Å²)  film's strains (%)
BaF2       (1 1 0)     (0 0 1)                       1:1       26.9  -0.11 -1.56
Cu         (1 1 1)     (0 0 1)                      2:10       54.9  +0.49 -0.08
KCl        (0 0 1)     (1 0 0)                       1:6      116.5  +0.94 +0.51
substrates that match: 3 of 29
```

```
S119: P1, a b c 4.374 6.305 26.412, angles 87.5 87.7 89.9, from DFT
substrate  face        film plane  cells, film:substrate  area (Å²)  film's strains (%)
BaF2       (1 1 0)     (0 0 1)                       1:1       26.9  -0.32 -2.22
Cu         (1 1 1)     (0 0 1)                      2:10       54.9  -0.10 -0.37
TiO2       (1 1 0)     (0 0 1)                       2:3       57.4  +2.80 +1.19
KCl        (0 0 1)     (0 1 0)                       1:6      116.5  +2.52 -1.60
substrates that match: 4 of 29
```

```
S193: P1, a b c 4.434 7.565 23.074, angles 88.0 87.6 73.0, from DFT
substrate  face        film plane  cells, film:substrate  area (Å²)  film's strains (%)
Cu         (1 1 1)     (0 0 1)                      2:12       65.9  +2.94 -0.22
substrates that match: 1 of 29
```

Those substrates' conventional cells, in Å, as relaxed in r²SCAN+rVV10:
```
BaF2     Fm-3m     6.166 6.166 6.166
Cu       Fm-3m     3.561 3.561 3.561
MgO      Fm-3m     4.187 4.187 4.187
Au       Fm-3m     4.103 4.103 4.103
TiO2     P4_2/mnm  4.583 4.583 2.951
KCl      Fm-3m     6.230 6.230 6.230
```
